# The statistical mechanics of NaZn6Cu6Ag5I24

The nominal charges in NaZn6Cu6Ag5I24 are Na +1, Zn +2, Cu +1, Ag +1 and I -1. This works out the orderings within each of its polymorphs, which polymorph is lowest at each temperature, and whether it would split into other compounds. These energies come from a learned interatomic potential, not from DFT, and are for static structures at zero pressure. Heights are in meV per atom above the lowest state that the search found. A structure is given by its space group, its conventional cell in Å and degrees, and one atom of each site, with its Wyckoff position and fractional coordinates. Wave vectors and meshes refer to the primitive cell that was calculated, which isn't always the one printed. An atom's neighbours are those within 1.2 times the distance of its nearest, with each distance scaled by the two atoms' covalent radii, and any within the sum of those radii.

## Exchanges

The energy in eV to exchange two atoms and relax, from the cheapest to the dearest exchange tried:
In S1, in a cell of 42 atoms: Na with Cu, 0.06 to 0.10; Na with Zn, 0.62 to 0.87; Na with Ag, 0.00; Cu with Zn, 0.43 to 0.68; Cu with Ag, 0.04 to 0.06; Zn with Ag, 0.58 to 0.83.
In S3, in a cell of 42 atoms: Na with Cu, 0.05 to 0.11; Na with Zn, 0.54 to 0.76; Na with Ag, 0.00 to 0.04; Cu with Zn, 0.42 to 0.63; Cu with Ag, 0.01 to 0.08; Zn with Ag, 0.48 to 0.75.
In S4, in a cell of 42 atoms: Na with Cu, 0.04 to 0.15; Na with Zn, 0.60 to 0.87; Na with Ag, 0.04 to 0.05; Cu with Zn, 0.40 to 0.68; Cu with Ag, 0.01 to 0.07; Zn with Ag, 0.48 to 0.83.
In S2427, in a cell of 42 atoms: Na with Cu, 0.20 to 0.60; Na with Zn, -0.13 to 0.74; Na with Ag, -0.08 to 0.36; Cu with Zn, 0.04 to 0.53; Cu with Ag, -0.46 to 0.14; Zn with Ag, -0.27 to 0.95.

## Framework F1

Framework F1 was taken from state S1. In its cell of 42 atoms, Na, Cu, Zn and Ag share sites, which gives 102918816 arrangements. With the shared sites taken as alike it has space group Pmn21, and 3 symmetry operations map the cell on itself. 4275 distinct ones were relaxed. A lattice cluster expansion proposed most of them, by importance sampling, but every energy is the potential's own. In 32 the atoms left the framework as they relaxed.

At 300 K, kT = 0.02585 eV. For F1, the 10 largest terms g exp(−ΔE/kT), with ΔE in eV for the cell of 42 atoms above its lowest ordering, and g the number of arrangements that an ordering stands for:
9.529 × exp(−0.0228/0.02585) = 3.944
3 × exp(−0.0000/0.02585) = 3
3 × exp(−0.0015/0.02585) = 2.834
3 × exp(−0.0016/0.02585) = 2.825
3 × exp(−0.0020/0.02585) = 2.779
13.35 × exp(−0.0416/0.02585) = 2.668
10.45 × exp(−0.0363/0.02585) = 2.569
11.59 × exp(−0.0411/0.02585) = 2.363
49.22 × exp(−0.0806/0.02585) = 2.175
44.83 × exp(−0.0788/0.02585) = 2.128
The other 4265 orderings add 256.8.
Z = 284.1, so F = −kT ln Z = -0.1460 eV for the cell, or -3.48 meV/atom. The mean ΔE is 0.0799 eV, so S = ln Z + ⟨ΔE⟩/kT = 5.649 + 3.089 = 8.739 k for the cell, against ln 102918816 = 18.449 k for a random arrangement.

The lowest ordering of F1:
P1; a 10.263, b 11.251, c 13.445, α 80.2, β 88.0, γ 64.1
Na 0.356 0.941 0.813
Zn 0.954 0.890 0.868
Zn 0.524 0.605 0.646
Zn 0.624 0.557 0.201
Zn 0.189 0.278 0.986
Zn 0.288 0.227 0.532
Zn 0.854 0.942 0.316
Cu 0.874 0.557 0.450
Cu 0.775 0.603 0.900
Cu 0.542 0.227 0.784
Cu 0.439 0.276 0.232
Cu 0.206 0.891 0.120
Cu 0.105 0.942 0.565
Ag 0.132 0.551 0.705
Ag 0.008 0.615 0.146
Ag 0.801 0.215 0.039
Ag 0.679 0.272 0.477
Ag 0.465 0.885 0.371
I 0.479 0.818 0.177
I 0.212 0.802 0.951
I 0.812 0.779 0.984
I 0.634 0.496 0.020
I 0.621 0.745 0.731
I 0.002 0.414 0.836
I 0.412 0.485 0.782
I 0.760 0.431 0.580
I 0.145 0.488 0.509
I 0.885 0.473 0.278
I 0.482 0.447 0.319
I 0.300 0.165 0.352
I 0.265 0.429 0.074
I 0.664 0.085 0.168
I 0.079 0.149 0.117
I 0.433 0.110 0.925
I 0.815 0.152 0.843
I 0.549 0.141 0.613
I 0.142 0.120 0.646
I 0.968 0.832 0.687
I 0.935 0.091 0.403
I 0.330 0.752 0.500
I 0.745 0.815 0.449
I 0.092 0.768 0.252
Na has 4 I at 2.97–2.99 Å; Zn has 4 I at 2.60–2.63 Å; Cu has 4 I at 2.60–2.65 Å; Ag has 4 I at 2.81–2.83 Å.
Volume 32.74 Å³/atom. Energy 0.0 meV/atom.

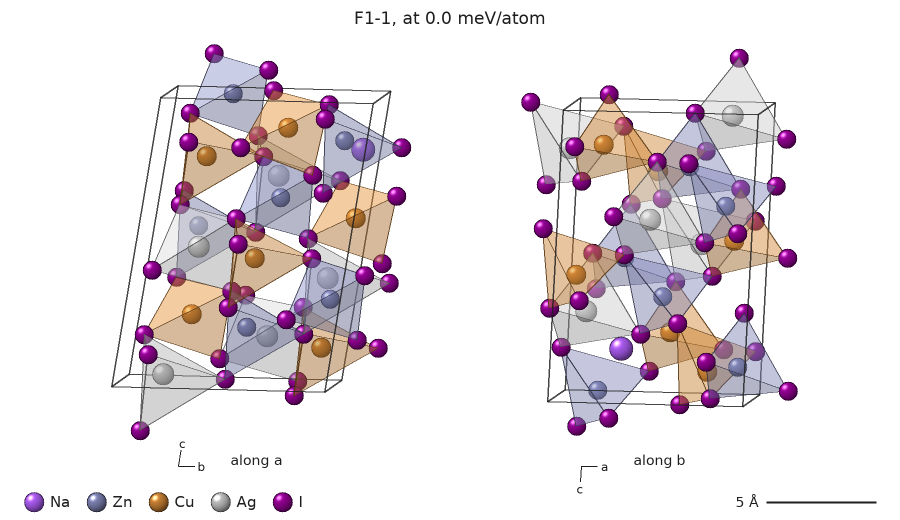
F1-1, at 0.0 meV/atom, seen along a (left) and along b (right), with its conventional cell outlined. Polyhedra are drawn round Zn, Cu and Ag, and the bonds of Na are left out.

The special quasirandom structure of F1, relaxed:
P1; a 10.347, b 11.219, c 13.395, α 80.8, β 87.1, γ 63.9
Na 0.891 0.542 0.476
Zn 0.424 0.282 0.234
Zn 0.206 0.891 0.109
Zn 0.623 0.552 0.203
Zn 0.853 0.953 0.322
Zn 0.142 0.552 0.707
Zn 0.802 0.221 0.034
Cu 0.348 0.956 0.804
Cu 0.122 0.931 0.570
Cu 0.194 0.275 0.970
Cu 0.305 0.206 0.554
Cu 0.683 0.261 0.486
Cu 0.448 0.904 0.371
Ag 0.772 0.632 0.880
Ag 0.528 0.222 0.779
Ag 0.962 0.883 0.867
Ag 0.505 0.617 0.636
Ag 0.009 0.601 0.137
I 0.472 0.818 0.184
I 0.244 0.808 0.939
I 0.804 0.791 0.005
I 0.635 0.482 0.023
I 0.577 0.785 0.728
I 0.016 0.420 0.822
I 0.383 0.497 0.793
I 0.749 0.397 0.592
I 0.191 0.473 0.529
I 0.883 0.464 0.270
I 0.497 0.431 0.331
I 0.299 0.163 0.354
I 0.271 0.420 0.072
I 0.670 0.098 0.160
I 0.061 0.154 0.110
I 0.421 0.080 0.923
I 0.815 0.168 0.856
I 0.572 0.125 0.598
I 0.159 0.099 0.661
I 0.976 0.812 0.674
I 0.926 0.100 0.409
I 0.325 0.772 0.471
I 0.712 0.839 0.427
I 0.085 0.772 0.244
Na has 4 I at 2.88–3.05 Å; Zn has 4 I at 2.54–2.74 Å; Cu has 4 I at 2.54–2.85 Å; Ag has 4 I at 2.72–3.04 Å.
Volume 32.82 Å³/atom. Energy +35.9 meV/atom.

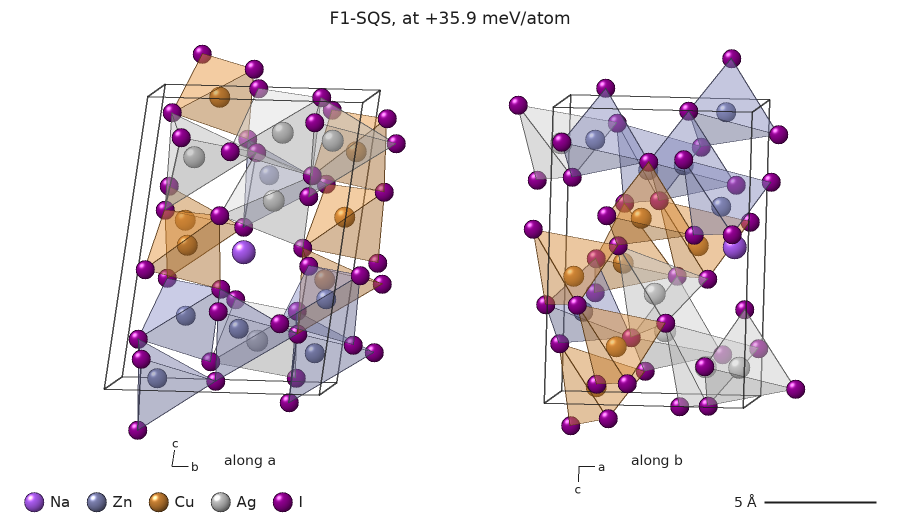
F1-SQS, at +35.9 meV/atom, seen along a (left) and along b (right), with its conventional cell outlined. Polyhedra are drawn round Zn, Cu and Ag, and the bonds of Na are left out.

## Framework F2

Framework F2 was taken from state S3. In its cell of 42 atoms, Na, Cu, Zn and Ag share sites, which gives 102918816 arrangements. With the shared sites taken as alike it has space group I-42m, and 12 symmetry operations map the cell on itself. 1748 distinct ones were relaxed. A lattice cluster expansion proposed most of them, by importance sampling, but every energy is the potential's own. In 5 the atoms left the framework as they relaxed.

At 300 K, kT = 0.02585 eV. For F2, the 10 largest terms g exp(−ΔE/kT), with ΔE in eV for the cell of 42 atoms above its lowest ordering, and g the number of arrangements that an ordering stands for:
12 × exp(−0.0000/0.02585) = 12
50.72 × exp(−0.0412/0.02585) = 10.29
27.26 × exp(−0.0256/0.02585) = 10.14
12 × exp(−0.0062/0.02585) = 9.435
31.59 × exp(−0.0315/0.02585) = 9.355
12 × exp(−0.0071/0.02585) = 9.104
38.61 × exp(−0.0376/0.02585) = 9.019
52.7 × exp(−0.0459/0.02585) = 8.926
12.49 × exp(−0.0089/0.02585) = 8.869
12 × exp(−0.0083/0.02585) = 8.713
The other 1738 orderings add 729.3.
Z = 825.2, so F = −kT ln Z = -0.1736 eV for the cell, or -4.13 meV/atom. The mean ΔE is 0.0521 eV, so S = ln Z + ⟨ΔE⟩/kT = 6.716 + 2.017 = 8.733 k for the cell, against ln 102918816 = 18.449 k for a random arrangement.

The lowest ordering of F2:
P1; a 11.450, b 11.483, c 12.138, α 105.6, β 105.4, γ 106.7
Na 0.502 0.508 0.253
Zn 0.006 0.008 0.001
Zn 0.335 0.675 0.995
Zn 0.670 0.336 0.994
Zn 0.997 0.993 0.499
Zn 0.330 0.663 0.505
Zn 0.669 0.330 0.507
Cu 0.252 0.250 0.382
Cu 0.586 0.920 0.379
Cu 0.920 0.583 0.378
Cu 0.163 0.833 0.745
Cu 0.500 0.499 0.746
Cu 0.836 0.162 0.746
Ag 0.169 0.838 0.254
Ag 0.835 0.173 0.254
Ag 0.250 0.251 0.869
Ag 0.585 0.919 0.874
Ag 0.918 0.586 0.872
I 0.262 0.450 0.314
I 0.467 0.267 0.056
I 0.219 0.058 0.186
I 0.388 0.877 0.454
I 0.608 0.123 0.313
I 0.804 0.946 0.066
I 0.554 0.737 0.177
I 0.732 0.547 0.465
I 0.939 0.784 0.308
I 0.137 0.611 0.065
I 0.883 0.389 0.181
I 0.053 0.210 0.455
I 0.290 0.471 0.803
I 0.460 0.287 0.566
I 0.212 0.030 0.671
I 0.364 0.883 0.941
I 0.625 0.134 0.801
I 0.790 0.951 0.562
I 0.547 0.698 0.675
I 0.700 0.547 0.943
I 0.957 0.806 0.806
I 0.124 0.621 0.566
I 0.884 0.364 0.678
I 0.035 0.216 0.945
Na has 4 I at 2.97–2.98 Å; Zn has 4 I at 2.60–2.64 Å; Cu has 4 I at 2.62–2.63 Å; Ag has 4 I at 2.80–2.83 Å.
Volume 32.54 Å³/atom. Energy +0.1 meV/atom.

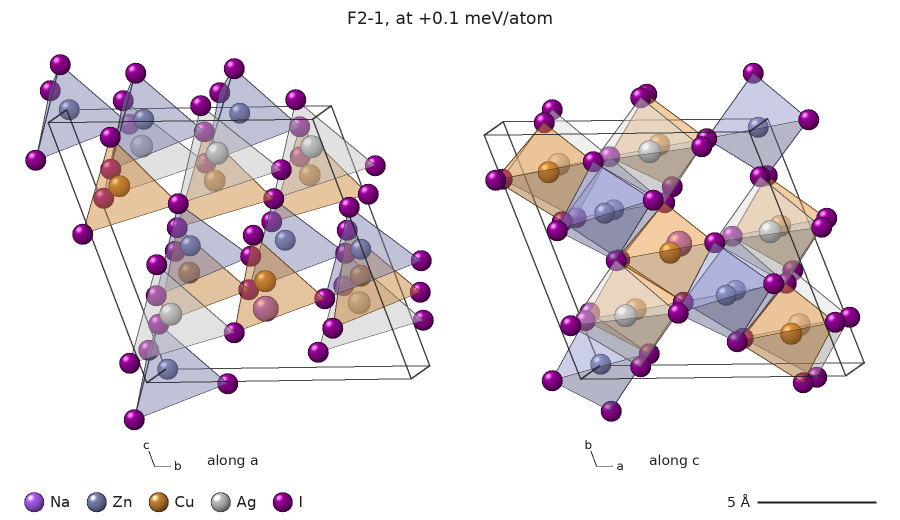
F2-1, at +0.1 meV/atom, seen along a (left) and along c (right), with its conventional cell outlined. Polyhedra are drawn round Zn, Cu and Ag, and the bonds of Na are left out.

The special quasirandom structure of F2, relaxed:
P1; a 11.429, b 11.489, c 12.303, α 105.7, β 105.1, γ 107.2
Na 0.339 0.670 0.999
Zn 0.271 0.260 0.380
Zn 0.168 0.828 0.747
Zn 0.836 0.174 0.742
Zn 0.990 0.987 0.492
Zn 0.815 0.163 0.240
Zn 0.255 0.261 0.868
Cu 0.572 0.912 0.371
Cu 0.915 0.582 0.390
Cu 0.505 0.502 0.744
Cu 0.350 0.676 0.512
Cu 0.664 0.330 0.496
Cu 0.584 0.912 0.861
Ag 0.503 0.509 0.261
Ag 0.004 0.002 0.005
Ag 0.677 0.348 0.003
Ag 0.185 0.835 0.264
Ag 0.913 0.579 0.877
I 0.275 0.458 0.320
I 0.439 0.281 0.052
I 0.232 0.057 0.196
I 0.397 0.889 0.466
I 0.618 0.121 0.311
I 0.778 0.956 0.062
I 0.575 0.729 0.203
I 0.717 0.545 0.456
I 0.949 0.782 0.315
I 0.113 0.602 0.075
I 0.888 0.380 0.204
I 0.038 0.198 0.430
I 0.275 0.437 0.775
I 0.461 0.285 0.566
I 0.212 0.043 0.677
I 0.383 0.908 0.931
I 0.634 0.124 0.805
I 0.793 0.954 0.566
I 0.553 0.708 0.687
I 0.697 0.565 0.943
I 0.957 0.794 0.795
I 0.132 0.626 0.566
I 0.879 0.367 0.670
I 0.046 0.225 0.933
Na has 4 I at 2.92–3.02 Å; Zn has 4 I at 2.55–2.83 Å; Cu has 4 I at 2.54–2.80 Å; Ag has 4 I at 2.75–2.88 Å.
Volume 32.86 Å³/atom. Energy +27.0 meV/atom.

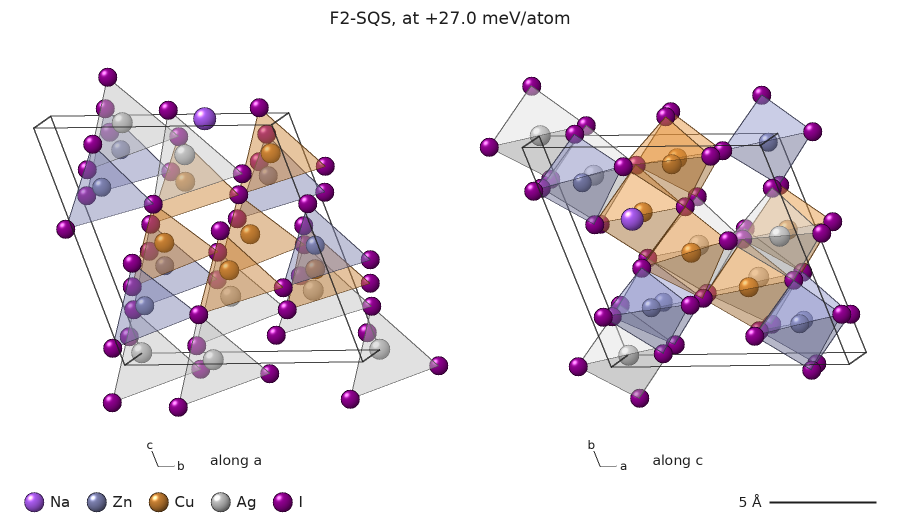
F2-SQS, at +27.0 meV/atom, seen along a (left) and along c (right), with its conventional cell outlined. Polyhedra are drawn round Zn, Cu and Ag, and the bonds of Na are left out.

## Framework F3

Framework F3 was taken from state S4. In its cell of 42 atoms, Na, Cu, Zn and Ag share sites, which gives 102918816 arrangements. With the shared sites taken as alike it has space group Cm, and 2 symmetry operations map the cell on itself. 1919 distinct ones were relaxed. A lattice cluster expansion proposed most of them, by importance sampling, but every energy is the potential's own. In 4 the atoms left the framework as they relaxed.

At 300 K, kT = 0.02585 eV. For F3, the 10 largest terms g exp(−ΔE/kT), with ΔE in eV for the cell of 42 atoms above its lowest ordering, and g the number of arrangements that an ordering stands for:
40.33 × exp(−0.0199/0.02585) = 18.67
39.58 × exp(−0.0435/0.02585) = 7.353
31.4 × exp(−0.0472/0.02585) = 5.065
40.65 × exp(−0.0553/0.02585) = 4.784
36.15 × exp(−0.0523/0.02585) = 4.783
25.41 × exp(−0.0443/0.02585) = 4.577
50.11 × exp(−0.0638/0.02585) = 4.255
7.727 × exp(−0.0183/0.02585) = 3.805
42.14 × exp(−0.0625/0.02585) = 3.751
21.53 × exp(−0.0468/0.02585) = 3.524
The other 1909 orderings add 281.3.
Z = 341.9, so F = −kT ln Z = -0.1508 eV for the cell, or -3.59 meV/atom. The mean ΔE is 0.0684 eV, so S = ln Z + ⟨ΔE⟩/kT = 5.835 + 2.647 = 8.481 k for the cell, against ln 102918816 = 18.449 k for a random arrangement.

The lowest ordering of F3:
P1; a 11.427, b 11.482, c 11.740, α 81.9, β 64.9, γ 81.0
Na 0.393 0.844 0.034
Zn 0.704 0.684 0.708
Zn 0.419 0.636 0.386
Zn 0.139 0.578 0.047
Zn 0.207 0.189 0.710
Zn 0.925 0.139 0.376
Zn 0.646 0.094 0.046
Cu 0.047 0.763 0.383
Cu 0.325 0.810 0.711
Cu 0.553 0.267 0.377
Cu 0.906 0.319 0.044
Cu 0.266 0.214 0.045
Cu 0.832 0.313 0.713
Ag 0.666 0.895 0.384
Ag 0.769 0.705 0.048
Ag 0.951 0.945 0.711
Ag 0.173 0.390 0.376
Ag 0.451 0.442 0.717
I 0.560 0.864 0.651
I 0.025 0.572 0.295
I 0.945 0.727 0.629
I 0.713 0.487 0.614
I 0.284 0.814 0.317
I 0.602 0.643 0.953
I 0.661 0.672 0.313
I 0.432 0.442 0.286
I 0.845 0.933 0.977
I 0.300 0.618 0.632
I 0.190 0.794 0.957
I 0.984 0.530 0.954
I 0.070 0.365 0.641
I 0.525 0.076 0.293
I 0.451 0.228 0.623
I 0.212 0.993 0.616
I 0.795 0.311 0.291
I 0.108 0.160 0.959
I 0.169 0.173 0.291
I 0.928 0.939 0.290
I 0.345 0.425 0.982
I 0.808 0.127 0.622
I 0.730 0.302 0.961
I 0.489 0.080 0.941
Na has 4 I at 2.97–3.00 Å; Zn has 4 I at 2.60–2.64 Å; Cu has 4 I at 2.60–2.65 Å; Ag has 4 I at 2.79–2.83 Å.
Volume 32.68 Å³/atom. Energy +0.2 meV/atom.

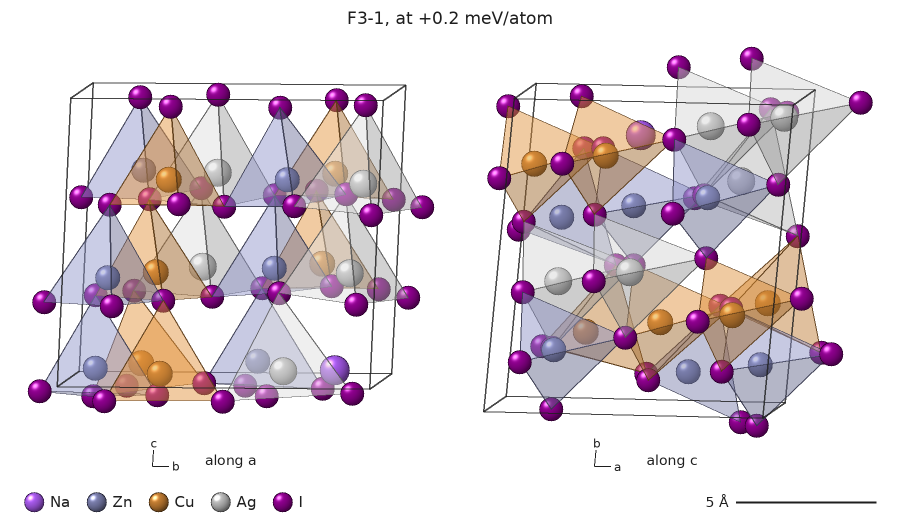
F3-1, at +0.2 meV/atom, seen along a (left) and along c (right), with its conventional cell outlined. Polyhedra are drawn round Zn, Cu and Ag, and the bonds of Na are left out.

The special quasirandom structure of F3, relaxed:
P1; a 11.461, b 11.482, c 11.720, α 65.4, β 82.6, γ 81.8
Na 0.918 0.379 0.946
Zn 0.672 0.103 0.948
Zn 0.678 0.162 0.307
Zn 0.304 0.289 0.291
Zn 0.420 0.841 0.952
Zn 0.288 0.231 0.945
Zn 0.622 0.818 0.636
Cu 0.224 0.952 0.616
Cu 0.750 0.457 0.620
Cu 0.791 0.740 0.949
Cu 0.862 0.083 0.627
Cu 0.113 0.315 0.621
Cu 0.562 0.561 0.283
Ag 0.152 0.613 0.940
Ag 0.185 0.669 0.297
Ag 0.374 0.577 0.617
Ag 0.808 0.781 0.291
Ag 0.055 0.050 0.293
I 0.134 0.414 0.370
I 0.442 0.958 0.704
I 0.279 0.047 0.371
I 0.505 0.310 0.372
I 0.182 0.719 0.685
I 0.334 0.394 0.037
I 0.321 0.318 0.703
I 0.584 0.578 0.721
I 0.089 0.139 0.028
I 0.402 0.698 0.357
I 0.206 0.796 0.027
I 0.456 0.022 0.039
I 0.619 0.928 0.385
I 0.956 0.472 0.674
I 0.757 0.531 0.379
I 0.005 0.799 0.392
I 0.686 0.216 0.706
I 0.833 0.915 0.027
I 0.821 0.839 0.704
I 0.065 0.079 0.704
I 0.582 0.652 0.035
I 0.870 0.193 0.378
I 0.680 0.265 0.055
I 0.938 0.548 0.071
Na has 4 I at 2.90–3.08 Å; Zn has 4 I at 2.55–2.78 Å; Cu has 4 I at 2.54–2.84 Å; Ag has 4 I at 2.72–2.95 Å.
Volume 32.96 Å³/atom. Energy +31.0 meV/atom.

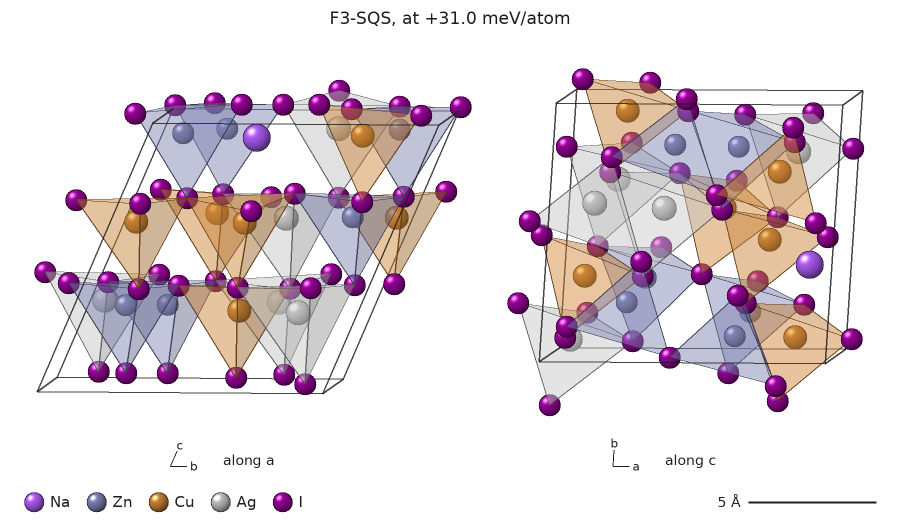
F3-SQS, at +31.0 meV/atom, seen along a (left) and along c (right), with its conventional cell outlined. Polyhedra are drawn round Zn, Cu and Ag, and the bonds of Na are left out.

## Framework F4

Framework F4 was taken from state S2427. In its cell of 42 atoms, Na and Ag share sites, which gives 6 arrangements. With the shared sites taken as alike it has space group P1, and 1 symmetry operations map the cell on itself. Symmetry leaves 6 distinct ones, and all were relaxed.

At 300 K, kT = 0.02585 eV. For F4, the 6 largest terms g exp(−ΔE/kT), with ΔE in eV for the cell of 42 atoms above its lowest ordering, and g the number of arrangements that an ordering stands for:
1 × exp(−0.0000/0.02585) = 1
1 × exp(−0.1006/0.02585) = 0.02039
1 × exp(−0.2004/0.02585) = 0.0004296
1 × exp(−0.2087/0.02585) = 0.0003114
1 × exp(−0.3076/0.02585) = 6.798e-06
1 × exp(−0.3623/0.02585) = 8.199e-07
Z = 1.021, so F = −kT ln Z = -0.0005 eV for the cell, or -0.01 meV/atom. The mean ΔE is 0.0022 eV, so S = ln Z + ⟨ΔE⟩/kT = 0.021 + 0.084 = 0.104 k for the cell, against ln 6 = 1.792 k for a random arrangement.

At 900 K, kT = 0.07756 eV. For F4, the 6 largest terms g exp(−ΔE/kT), with ΔE in eV for the cell of 42 atoms above its lowest ordering, and g the number of arrangements that an ordering stands for:
1 × exp(−0.0000/0.07756) = 1
1 × exp(−0.1006/0.07756) = 0.2732
1 × exp(−0.2004/0.07756) = 0.07545
1 × exp(−0.2087/0.07756) = 0.06778
1 × exp(−0.3076/0.07756) = 0.01894
1 × exp(−0.3623/0.07756) = 0.00936
Z = 1.445, so F = −kT ln Z = -0.0285 eV for the cell, or -0.68 meV/atom. The mean ΔE is 0.0457 eV, so S = ln Z + ⟨ΔE⟩/kT = 0.368 + 0.589 = 0.957 k for the cell, against ln 6 = 1.792 k for a random arrangement.

For F4 against temperature: the mean energy and the free energy of the arrangements (meV/atom above the lowest state, without vibrations), their entropy and heat capacity (k per atom), the lowest ordering's share, and the Warren–Cowley parameters of nearest shared sites (Na-Ag), which are negative where unlike neighbours are commoner than by chance. Where the atoms' sizes differ much, that shell can miss the longer bonds, and since the parameters are normalised by the overall composition they can then pass their usual bounds. An ordering's symmetry copies count as arrangements here. A random arrangement's entropy is 0.043 k per atom.
100 K: E +52.2, F +52.2, S 0.000, C 0.000, lowest 100%, α 1.00
200 K: E +52.2, F +52.2, S 0.000, C 0.002, lowest 100%, α 1.00
300 K: E +52.2, F +52.1, S 0.002, C 0.008, lowest 98%, α 1.00
450 K: E +52.4, F +52.1, S 0.007, C 0.017, lowest 92%, α 1.00
600 K: E +52.6, F +51.9, S 0.013, C 0.022, lowest 84%, α 1.00
750 K: E +52.9, F +51.7, S 0.018, C 0.024, lowest 76%, α 1.00
900 K: E +53.2, F +51.5, S 0.023, C 0.024, lowest 69%, α 1.00
1050 K: E +53.5, F +51.2, S 0.026, C 0.022, lowest 63%, α 1.00
1200 K: E +53.8, F +50.8, S 0.029, C 0.020, lowest 58%, α 1.00
1500 K: E +54.3, F +50.0, S 0.033, C 0.016, lowest 49%, α 1.00
1800 K: E +54.6, F +49.1, S 0.036, C 0.012, lowest 44%, α 1.00

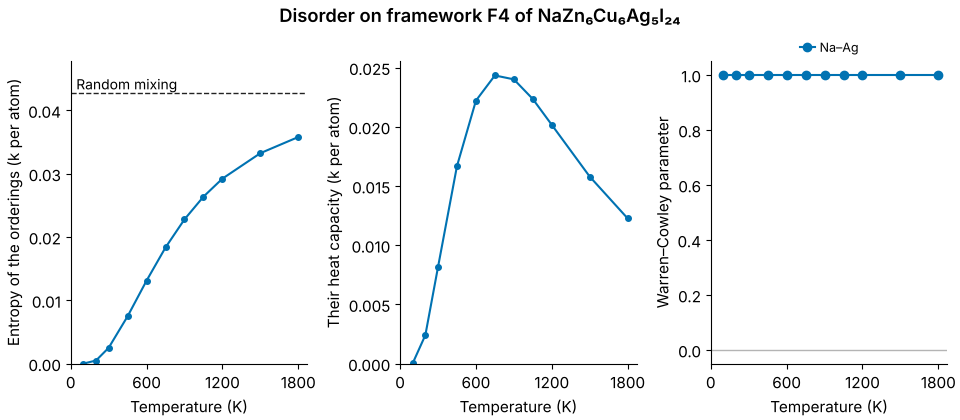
The orderings of framework F4 in equilibrium, without vibrations. Their entropy is 0.002 k per atom at 300 K and 0.023 at 900 K, against 0.043 for random mixing. A negative Warren–Cowley parameter means that unlike neighbours are commoner than by chance.

The lowest ordering of F4:
P1; a 4.319, b 14.774, c 22.225, α 76.0, β 89.9, γ 89.6
Na 0.430 0.023 0.583
Zn 0.908 0.710 0.965
Zn 0.927 0.307 0.632
Zn 0.421 0.690 0.640
Zn 0.430 0.237 0.355
Zn 0.868 0.169 0.042
Zn 0.419 0.775 0.309
Cu 0.920 0.819 0.479
Cu 0.408 0.066 0.216
Cu 0.418 0.815 0.806
Cu 0.928 0.319 0.453
Cu 0.424 0.581 0.136
Cu 0.434 0.317 0.819
Ag 0.932 0.002 0.883
Ag 0.961 0.370 0.112
Ag 0.425 0.561 0.466
Ag 0.928 0.831 0.127
Ag 0.946 0.384 0.877
I 0.920 0.719 0.848
I 0.408 0.607 0.012
I 0.423 0.719 0.515
I 0.430 0.216 0.477
I 0.430 0.987 0.808
I 0.367 0.087 0.010
I 0.927 0.350 0.329
I 0.929 0.133 0.644
I 0.412 0.078 0.330
I 0.445 0.400 0.179
I 0.923 0.588 0.670
I 0.426 0.362 0.683
I 0.906 0.147 0.163
I 0.927 0.438 0.520
I 0.423 0.597 0.338
I 0.757 0.345 0.001
I 0.918 0.844 0.354
I 0.923 0.642 0.176
I 0.872 0.866 0.998
I 0.420 0.893 0.195
I 0.929 0.978 0.499
I 0.433 0.493 0.825
I 0.931 0.212 0.840
I 0.409 0.836 0.682
Na has 6 I at 3.02–3.23 Å; Zn has 4 I at 2.52–2.76 Å; Cu has 4 I at 2.50–2.93 Å; Ag has 3 or 4 I at 2.67–3.02 Å.
Volume 32.76 Å³/atom. Energy +52.2 meV/atom.

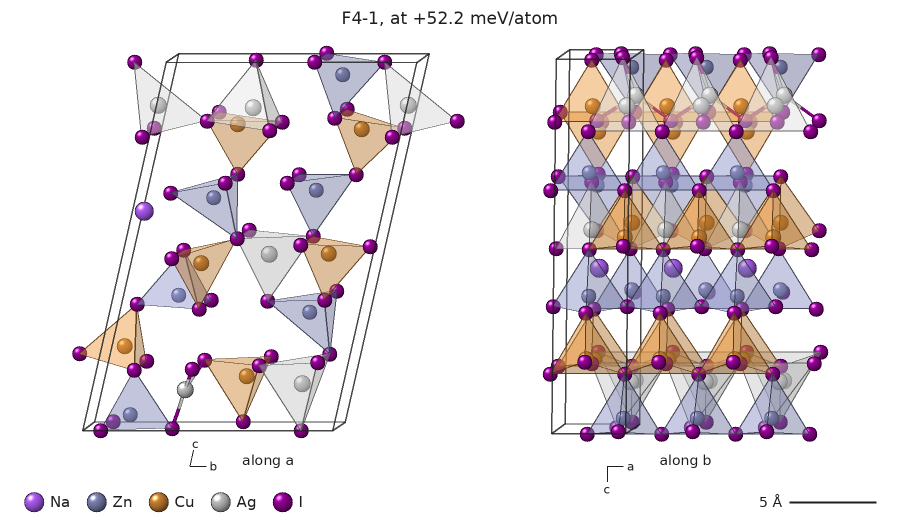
F4-1, at +52.2 meV/atom, seen along a (left) and along b (right), with its conventional cell outlined. Polyhedra are drawn round Zn, Cu and Ag where four to nine neighbours enclose it, and the bonds of Na are left out.

The special quasirandom structure of F4, relaxed:
P1; a 4.289, b 14.564, c 22.967, α 74.4, β 90.0, γ 89.7
Na 0.395 0.841 0.087
Zn 0.899 0.715 0.951
Zn 0.915 0.285 0.636
Zn 0.412 0.675 0.641
Zn 0.412 0.244 0.359
Zn 0.874 0.169 0.059
Zn 0.409 0.780 0.318
Cu 0.909 0.811 0.486
Cu 0.403 0.067 0.229
Cu 0.408 0.819 0.793
Cu 0.910 0.321 0.456
Cu 0.403 0.608 0.123
Cu 0.418 0.307 0.833
Ag 0.407 0.003 0.578
Ag 0.913 0.004 0.861
Ag 0.930 0.375 0.124
Ag 0.408 0.551 0.467
Ag 0.936 0.388 0.889
I 0.910 0.720 0.838
I 0.401 0.614 0.003
I 0.411 0.707 0.520
I 0.412 0.215 0.477
I 0.413 0.997 0.787
I 0.373 0.084 0.028
I 0.909 0.361 0.332
I 0.913 0.113 0.631
I 0.403 0.083 0.337
I 0.420 0.429 0.180
I 0.914 0.569 0.674
I 0.414 0.328 0.691
I 0.902 0.158 0.174
I 0.910 0.430 0.527
I 0.410 0.598 0.342
I 0.786 0.350 0.011
I 0.908 0.843 0.366
I 0.903 0.688 0.151
I 0.894 0.878 0.977
I 0.408 0.899 0.210
I 0.907 0.974 0.503
I 0.426 0.487 0.826
I 0.918 0.204 0.860
I 0.405 0.828 0.676
Na has 6 I at 3.14–3.45 Å; Zn has 4 I at 2.53–2.80 Å; Cu has 3 or 4 I at 2.51–2.74 Å; Ag has 4 or 6 I at 2.70–3.33 Å.
Volume 32.90 Å³/atom. Energy +50.3 meV/atom.

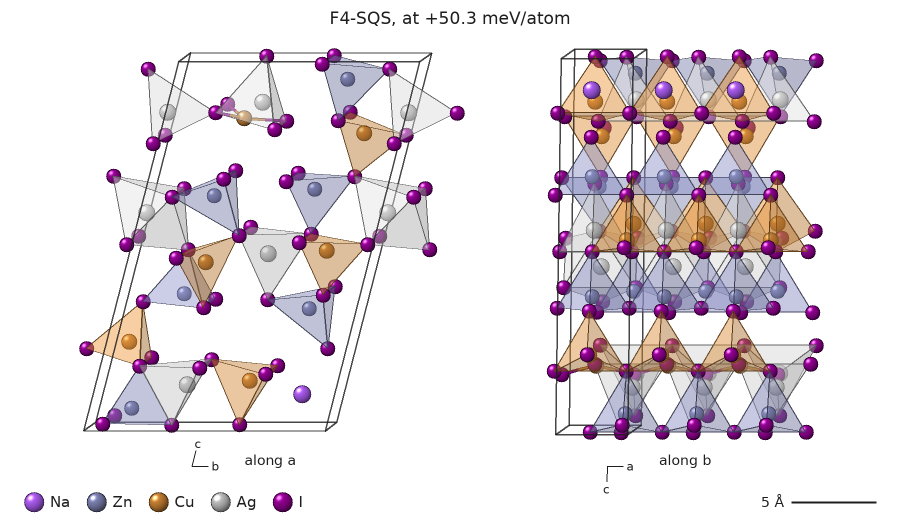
F4-SQS, at +50.3 meV/atom, seen along a (left) and along b (right), with its conventional cell outlined. Polyhedra are drawn round Zn, Cu and Ag where four to nine neighbours enclose it, and the bonds of Na are left out.

## Competing phases

299 phases of these elements were relaxed in the same potential. They are known or predicted structures, some with an element swapped. The lowest mixture of them with the composition NaZn6Cu6Ag5I24, by shares of the atoms, with formation energies in eV per atom:
0.0357 of ZnI2 (I41/acd), -0.7447
0.0476 of NaI (Fm-3m), -1.4988
0.4167 of ZnAg2I4 (I-4), -0.4971
0.5000 of ZnCu2I4 (I-42m), -0.5031
The mixture's formation energy is -0.5567 and that of the lowest state of NaZn6Cu6Ag5I24 is -0.5468 eV per atom, so the crystal lies 9.9 meV/atom above the mixture at 0 K, without zero-point energy. At 0 K in this potential, NaZn6Cu6Ag5I24 is unstable against decomposition into ZnI2, NaI, ZnAg2I4 and ZnCu2I4. A competing phase that the list lacks would raise that height.

Other phases, with the space group that each started in, its formation energy in eV per atom and its height in meV per atom above that mixture's plane, which isn't unique, as the mixture has fewer phases than elements:
Ag (Fm-3m) 0.000, 0
ZnI2 (P42/nmc) -0.743, +1
ZnI2 (I-42d) -0.744, +1
Ag (P63/mmc) 0.001, +2
ZnCu2I4 (P-42m) -0.501, +2
ZnCu2I4 (Pmn21) -0.501, +2
CuI (F-43m) -0.319, +3
ZnAg2I4 (Pmn21) -0.494, +3
Ag (P63/mmc) 0.004, +4
ZnAg2I4 (I-42m) -0.491, +6
Na2ZnI4 (Pnma) -1.168, +8
CuI (P63mc) -0.314, +8
CuI (P3m1) -0.314, +8
CuAg2I3 (Cmc21) -0.304, +10
CuAgI2 (I-42d) -0.306, +11
AgI (P63mc) -0.299, +13
CuAg3I4 (I-42m) -0.301, +13
AgI (F-43m) -0.298, +14
NaI (P63/mmc) -1.483, +15
Na4AgI5 (R-3m) -1.243, +18
CuAg9 (P4/mmm) 0.018, +20
Cu (Fm-3m) 0.000, +21
Na5AgI6 (C2/m) -1.280, +21
CuAg4I5 (R3m) -0.292, +22
CuAg8 (I4/mmm) 0.020, +22
Cu (P63/mmc) 0.003, +24
CuAg7 (P4/mmm) 0.023, +25
CuAg4 (P4/nmm) 0.023, +28
Cu (P63/mmc) 0.008, +29
CuAg6 (I4/mmm) 0.026, +29
Cu2Ag7 (I4/mmm) 0.026, +31
Cu3Ag7 (P4/mmm) 0.027, +33
CuAg5 (P4/mmm) 0.030, +34
CuAg3 (P4/nmm) 0.029, +34
CuAg2 (I4/mmm) 0.030, +37
Cu19Ag (P-1) 0.018, +38
Cu2Ag3 (P4/nmm) 0.030, +39
Cu2Ag5 (I4/mmm) 0.033, +39
NaAg4I5 (P3m1) -0.509, +40
CuAg (P4/nmm) 0.031, +41
Cu3Ag5 (P4/mmm) 0.034, +41
Cu3Ag17 (P1) 0.039, +42
Cu4Ag5 (I4/mmm) 0.034, +43
Na2ZnI4 (P21/m) -1.131, +45
NaAg3I4 (Pmn21) -0.563, +45
Na2AgI3 (Pnma) -1.057, +46
Cu3Ag4 (I4/mmm) 0.038, +47
Cu5Ag4 (I4/mmm) 0.037, +49
Cu3Ag2 (P4/nmm) 0.037, +49
Cu9Ag (Pmmm) 0.031, +50
Cu8Ag (I4/mmm) 0.034, +52
Cu7Ag3 (P4/mmm) 0.039, +54
Cu5Ag3 (P4/mmm) 0.041, +54
Cu2Ag (I4/mmm) 0.040, +54
Cu5I6 (C2) -0.295, +55
NaAg2I3 (Cc) -0.652, +55
Cu4Ag (P4/nmm) 0.039, +56
Cu7Ag (Pmmm) 0.038, +56
Cu7Ag2 (I4/mmm) 0.041, +57
Cu3Ag (P4/nmm) 0.043, +59
ZnCu15 (P4/mmm) -0.021, +61
ZnCu14 (C2/m) -0.022, +64
CuI (I4/m) -0.258, +64
ZnCu15 (P-6m2) -0.014, +68
Cu4I5 (I-4) -0.287, +68
NaAgI2 (I-42d) -0.834, +71
NaCu2I3 (Pnma) -0.643, +72
ZnCu11 (P2/m) -0.027, +74
Na2ZnI4 (Pnma) -1.099, +76
Cu13I15 (Cm) -0.266, +78
ZnCu10 (C2/m) -0.030, +79
NaCu2I3 (Cmcm) -0.633, +82
Cu3I4 (P-43m) -0.273, +92
ZnCu8 (I4/mmm) -0.037, +92
ZnAg8 (I4/mmm) -0.018, +92
Cu16I19 (Cm) -0.254, +94
Ag16I19 (Cm) -0.242, +96
ZnCu7 (Fm-3m) -0.041, +101
ZnAg7 (Fm-3m) -0.020, +104
Zn2Cu13 (P-1) -0.040, +110
ZnCu6 (R-3) -0.047, +112
Ag13I15 (Cm) -0.219, +115
Cu2AgI4 (I-4) -0.245, +117
Cu5I7 (C2) -0.255, +118
Cu2AgI4 (P-42m) -0.241, +121
Ag14I19 (Cm) -0.232, +127
ZnCu5 (C2/m) -0.055, +127
CuAg2I4 (I-4) -0.223, +136
Zn2Cu9 (C2/m) -0.060, +137
Zn3Cu13 (P-6m2) -0.062, +140
ZnAg5 (R32) -0.023, +141
ZnAg5 (P-62m) -0.023, +141
ZnAg6 (R-3m) 0.008, +149
ZnCu4 (I4/m) -0.065, +149
ZnCu6 (R-3) -0.005, +154
Cu2I3 (Imm2) -0.227, +155
Zn3Ag13 (Amm2) -0.028, +158
Zn2Ag13 (P-1) 0.027, +159
Zn2Cu7 (P42/mnm) -0.073, +163
Ag3I4 (I-42m) -0.188, +168
ZnAg4 (Immm) -0.026, +172
ZnCu3 (I4/mmm) -0.084, +179
ZnCu3 (Pm-3m) -0.083, +180
ZnCu3 (P63/mmc) -0.082, +180
Zn2Ag7 (P-62m) -0.024, +196
Zn3Cu8 (C2/m) -0.085, +200
ZnAg3 (Cmce) -0.045, +202
ZnAg3 (Pm-3m) -0.043, +204
Zn2Cu7 (P-62m) -0.029, +206
ZnAg3 (P63/mmc) -0.040, +207
ZnAg3 (I4/mmm) -0.040, +207
Zn2Cu5 (C2/c) -0.077, +220
Zn3Cu7 (C2/m) -0.088, +223
Ag2I3 (R-3c) -0.148, +226
AgI2 (P-1) -0.180, +236
Zn2Ag5 (C2/c) -0.042, +241
Zn3Ag7 (C2/m) -0.049, +248
ZnCu2 (Cmmm) -0.091, +253
CuI2 (C2/m) -0.164, +258
ZnAg2 (P-62m) -0.071, +259
NaAg12 (I4/mmm) 0.077, +260
ZnAg2 (Immm) -0.053, +276
ZnAg2 (Cmcm) -0.053, +276
ZnAg2 (C2/c) -0.048, +282
Zn3Cu5 (Cmmm) -0.096, +288
CuI2 (P-4m2) -0.133, +289
NaAg8 (I4/mmm) 0.035, +299
ZnCu2 (P-3m1) -0.040, +304
Zn3Ag5 (P4/mmm) -0.057, +314
Zn2Cu3 (Fdd2) -0.087, +321
ZnI4 (C2/m) -0.373, +323
Na2Ag17 (R-3m) 0.076, +326
NaAg7 (Fm-3m) 0.033, +330
Zn3Cu4 (Immm) -0.103, +332
CuI2 (P42/mmc) -0.090, +332
Zn5Cu7 (C2/m) -0.090, +334
Zn2Ag3 (Fdd2) -0.052, +343
Zn5Ag7 (C2/m) -0.049, +363
Zn4Cu5 (I4/mmm) -0.088, +363
Zn3Ag4 (I4/mmm) -0.046, +377
CuI3 (P-1) -0.093, +379
ZnCu (Pm-3m) -0.121, +384
ZnCu (Cmmm) -0.121, +384
Zn4Ag5 (Immm) -0.052, +387
NaI3 (Pnma) -0.672, +389
Zn5Cu4Ag (P4/mmm) -0.111, +392
NaZn3Ag9 (C2/m) -0.014, +397
Zn3Cu2Ag (P4/mmm) -0.103, +398
Zn2CuAg (P4/mmm) -0.096, +403
AgI4 (P1) -0.082, +417
ZnAg (Pm-3m) -0.075, +419
ZnCu (P-6m2) -0.077, +427
Zn6Cu7 (R-3m) -0.040, +428
ZnAg (P1) -0.063, +431
NaI4 (P21/c) -0.540, +433
Zn2CuAg (Fm-3m) -0.065, +434
Zn2CuAg (Pmmn) -0.065, +434
ZnAg (P-6m2) -0.054, +440
Zn5Ag6 (C2/m) -0.004, +445
NaZn4Ag8 (I4/mmm) -0.038, +449
NaAg5 (P6/mmm) 0.064, +460
Cu2I5 (I4/mmm) 0.013, +464
Zn5Cu4 (I4/mmm) -0.092, +466
Zn6Cu5 (Immm) -0.082, +466
Zn4Cu3 (P63/m) -0.096, +478
Zn7Ag6 (R-3m) -0.052, +480
Zn5Ag4 (I4/mmm) -0.055, +494
Zn8Cu5 (I-43m) -0.117, +500
Zn4Ag3 (P63/m) -0.062, +502
AgI7 (P-1) -0.042, +503
Zn6Ag5 (C2/m) -0.034, +505
Zn7Cu5 (C2/m) -0.079, +506
NaZn5Ag7 (Imm2) -0.045, +518
CuI7 (P-1) -0.023, +525
Zn7Ag5 (C2/m) -0.051, +525
Zn3Cu2 (Fdd2) -0.070, +531
Zn5Cu3 (P4/mmm) -0.091, +534
Zn8Ag5 (I-43m) -0.064, +544
Zn3Ag2 (C2/m) -0.047, +546
AgI11 (P1) -0.015, +556
Zn35Cu17 (P1) -0.106, +566
Zn5Ag3 (Cmmm) -0.050, +568
Na2Ag7 (R-3m) 0.041, +569
Zn2Cu (Pnma) -0.096, +570
NaZn6Ag6 (Immm) -0.055, +584
NaZn6Cu6 (Immm) -0.060, +588
Zn2Ag (Cmcm) -0.062, +597
Zn2Ag (Fd-3m) -0.040, +618
Zn2Cu (Ibam) -0.045, +621
I2 (Cmce) 0.000, +623
Zn5Cu2 (C2/c) -0.086, +626
Zn2Ag (P63/mmc) -0.030, +628
Zn7Cu3 (C2/m) -0.068, +630
Zn5Cu2 (P63/mmc) -0.077, +635
Zn2Cu (Fddd) -0.020, +646
NaZn7Cu5 (Imm2) -0.068, +654
Zn7Ag3 (C2/m) -0.036, +656
NaAg3 (I4/mmm) 0.063, +657
Zn3Cu (P63/mmc) -0.087, +659
Zn5Ag2 (C2/m) -0.037, +668
Zn6CuAg (Pmm2) -0.067, +677
Zn8Ag3 (C2/m) -0.034, +685
Zn3Ag (P63/mmc) -0.053, +688
Zn3Cu (Pm-3n) -0.057, +689
Zn3Cu (P-6m2) -0.054, +692
Zn3Ag (P-6m2) -0.038, +703
Zn3Ag (Pm-3n) -0.030, +711
Zn7Ag2 (Cmcm) -0.053, +715
NaZn8Cu4 (I4/mmm) -0.079, +718
I2 (Immm) 0.119, +742
Zn7Cu2 (P-31m) -0.027, +747
Zn13Cu3 (Amm2) -0.057, +750
Na3Zn2Ag7 (R-3m) -0.002, +757
Zn4Cu (I4/m) -0.032, +763
I2 (I4/mmm) 0.141, +764
Zn5Cu (P-62m) -0.060, +767
Zn4Ag (Immm) -0.018, +773
Na2Zn5Ag5 (Pmmm) -0.028, +780
Zn5Ag (P-62m) -0.043, +780
NaAg2 (Fd-3m) -0.009, +782
Zn5Ag (Amm2) -0.037, +786
NaAg2 (P63/mmc) 0.000, +792
Zn13Ag3 (Amm2) -0.008, +795
NaZn9Cu3 (C2/m) -0.068, +804
NaZn2Ag2 (P4/mbm) -0.049, +822
Zn7Cu (P-6m2) -0.043, +824
NaZnAg2 (R-3m) -0.013, +827
NaZn3Ag2 (P6/mmm) -0.035, +855
Zn7Ag (Fm-3m) 0.008, +872
Zn8Cu (I4/mmm) 0.000, +881
Zn8Ag (C2/m) 0.005, +883
NaZn9Cu2 (I41/amd) -0.054, +888
Zn15Cu (P-6m2) -0.017, +911
Zn15Ag (P-6m2) -0.012, +914
Na2ZnAg3 (R-3m) -0.032, +924
Na2ZnAg3 (P63/mmc) -0.019, +938
Zn11Ag (I41/amd) 0.059, +965
Zn (P63/mmc) 0.000, +988
Zn (R-3m) 0.007, +995
Na2Zn15Ag2 (R-3m) -0.029, +1001
Zn (Fm-3m) 0.026, +1014
Na2Ag3 (Immm) 0.077, +1027
NaZn4Ag (F-43m) -0.026, +1029
NaZn13 (Fm-3c) -0.043, +1044
Na2Zn16Ag (R3m) -0.023, +1059
NaZn11 (I41/amd) -0.035, +1069
NaZn12 (I4/mmm) -0.007, +1088
NaZnAg (Imma) -0.033, +1088
Na6Ag7 (R-3m) 0.015, +1111
Na2Zn17 (R-3m) -0.015, +1120
NaZn6 (I4/mcm) -0.036, +1150
Na3Zn7Ag2 (R-3m) -0.015, +1155
Na3Zn16 (P4/nnc) -0.050, +1157
Na2Zn11 (Pm-3) -0.032, +1170
NaZn5 (P6/mmm) -0.012, +1208
NaAg (P63/mmc) 0.036, +1224
NaAg (I41/amd) 0.066, +1254
Na2Zn3Ag (P63/mmc) -0.031, +1255
Na3Zn8Ag (R3m) 0.008, +1260
Na2Zn3Ag (R-3m) -0.019, +1267
Na2Zn7 (R-3m) -0.008, +1289
Na3Zn11 (Immm) 0.020, +1305
NaZn3 (P63/mmc) -0.006, +1329
Na6Ag5 (P-1) 0.073, +1369
NaZn2 (Cmcm) -0.004, +1446
NaZn2 (Fd-3m) 0.003, +1453
Na3Ag2 (Immm) 0.081, +1506
Na8Ag5 (I-43m) 0.079, +1541
Na2Zn3 (Immm) 0.038, +1581
Na2Ag (I4/mcm) 0.034, +1617
Na6Zn7 (R-3m) 0.043, +1672
Na5Ag2 (C2/c) 0.073, +1769
Na3Ag (P63/mmc) 0.070, +1851
Na3Ag (Fm-3m) 0.074, +1856
Na3Ag (I4/mmm) 0.075, +1856
Na4Ag (Ibam) 0.036, +1936
Na5Ag (Pmma) 0.051, +2030
Na6Ag (Cmcm) 0.038, +2073
Na13Ag2 (P-1) 0.041, +2099
Na7Ag (R-3m) 0.056, +2134
Na15Ag (P-6m2) 0.036, +2262
Na8Zn (I4/mmm) 0.050, +2271
Na15Zn (P-6m2) 0.035, +2323
Na (Im-3m) 0.000, +2375
Na (I-43d) 0.000, +2375
Na (P63/mmc) 0.000, +2375

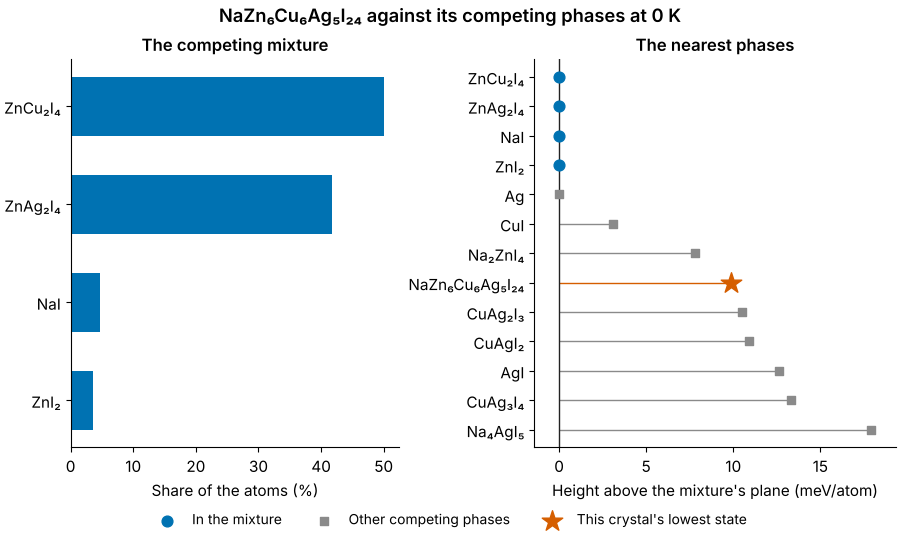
At 0 K the lowest state of NaZn6Cu6Ag5I24 lies 9.9 meV/atom above the lowest mixture of the competing phases that were tried, which by shares of the atoms is 50% ZnCu2I4, 42% ZnAg2I4, 4.8% NaI and 3.6% ZnI2. On the right, the lowest form of each nearby phase is set against a plane through the mixture's energies. With fewer phases than elements that plane isn't unique, so the other phases' heights depend on its choice.

## The polymorphs against temperature

A polymorph is one ordered structure, or one framework with all its orderings, and states of nearly the same structure count as one. Its free energy is its static energy, with the free energy of its own orderings if it has any, plus harmonic vibrations, which for a framework are interpolated between those of up to three orderings. The symmetry copies of a framework's lowest ordering don't count as entropy in it, though some may remain where its symmetry wasn't found. Polymorphs don't mix: at each temperature the crystal takes the one of lowest free energy. The harmonic estimate flatters floppy frameworks, above all when hot, and knows nothing of melting. Orderings are worked out for only a few frameworks at most, so any other polymorph has no entropy of mixing, and its free energy is an upper bound.

The polymorphs in order of free energy at 300 K, with the space group (at a tolerance of its own, so it can differ from the other tables') and the volume in Å³/atom of the lowest state, and the energy in meV per atom above the products: static, and then the free energy at 100, 300, 600 and 900 K:
F3, P1, 32.68: +10.1; +8.8, +4.7, 0.0, +16.7 (orderings of one framework)
F1, P1, 32.74: +9.9; +8.8, +4.9, +0.5, +17.6 (orderings of one framework)
F2, P1, 32.54: +10.0; +9.0, +5.2, +1.4, +18.7 (orderings of one framework)
S908, P1, 32.58: +13.9; +12.6, +10.0, +8.8, +30.8
S764, P1, 32.63: +12.7; +11.8, +10.3, +10.6, +34.1
S892, P1, 32.69: +13.7; +12.7, +10.8, +10.5, +33.4
S894, P1, 32.59: +13.8; +12.8, +10.8, +10.5, +33.3
S875, P1, 32.50: +13.5; +12.9, +11.8, +12.8, +37.0
S980, P1, 32.58: +15.0; +14.0, +11.9, +11.6, +34.3
S920, P1, 32.87: +14.0; +13.5, +12.5, +13.6, +37.9 (its lowest state is S910; vibrations borrowed from the most alike state)
S988, P1, 32.50: +15.3; +14.7, +13.5, +14.4, +38.4
S1001, P1, 32.88: +16.0; +15.2, +13.7, +14.1, +37.6
S998, P1, 32.37: +15.7; +15.2, +14.3, +15.6, +40.0
S1238, P1, 32.83: +24.3; +23.8, +22.9, +24.1, +48.5 (vibrations borrowed from the most alike state)
S1239, I222, 32.58: +24.5; +24.2, +23.7, +25.7, +50.8 (vibrations borrowed from the most alike state)
S1262, P1, 32.45: +28.8; +28.2, +27.2, +28.3, +52.5 (vibrations borrowed from the most alike state)
S2426, P1, 32.75: +62.0; +61.5, +60.3, +61.3, +85.4 (vibrations borrowed from the most alike state)

Would NaZn6Cu6Ag5I24 split into other compounds? At each temperature in K, its lowest polymorph, that polymorph's free energy in meV per atom above the products', so that it splits where this is positive, and the reaction:
0 (static): S1, +9.9; 2 NaZn6Cu6Ag5I24 → ZnI2 + 2 NaI + 5 ZnAg2I4 + 6 ZnCu2I4
100: F1, +8.8; 2 NaZn6Cu6Ag5I24 → ZnI2 + 2 NaI + 5 ZnAg2I4 + 6 ZnCu2I4
200: F3, +6.9; 2 NaZn6Cu6Ag5I24 → ZnI2 + 2 NaI + 5 ZnAg2I4 + 6 ZnCu2I4
300: F3, +4.7; 2 NaZn6Cu6Ag5I24 → 7 ZnI2 + 2 NaI + 5 ZnAg2I4 + 12 CuI
450: F3, +2.2; 2 NaZn6Cu6Ag5I24 → 7 ZnI2 + 2 NaI + 5 ZnAg2I4 + 12 CuI
600: F3, 0.0; 2 NaZn6Cu6Ag5I24 → 11 ZnI2 + 10 AgI + 12 CuI + Na2ZnI4
750: F3, -1.8; 2 NaZn6Cu6Ag5I24 → 11 ZnI2 + 10 AgI + 12 CuI + Na2ZnI4
900: F3, +16.7; NaZn6Cu6Ag5I24 → NaI + 5 AgI + 6 CuI + 6 ZnI2 (gas)

In this potential, at 100 and 200 K NaZn6Cu6Ag5I24 is unstable, and would split into NaI, ZnAg2I4, ZnCu2I4 and ZnI2; at 300 and 450 K it is within 5 meV/atom of CuI, NaI, ZnAg2I4 and ZnI2, which is taken as too close to call; at 600 and 750 K it is within 5 meV/atom of AgI, CuI, Na2ZnI4 and ZnI2, which is taken as too close to call; at 900 K it is unstable, and would split into AgI, CuI, NaI and ZnI2 gas. The products are the lowest mixture of the competing phases at each temperature, as ordered harmonic solids or ideal gases at 1 bar. There are no liquids, so a temperature at which a gas appears is rough. They form no solid solutions, which flatters a hot crystal. Nothing here says how fast it would split. Among the products at 0 K, NaI, ZnAg2I4 and ZnCu2I4 came from a known structure with an element swapped.

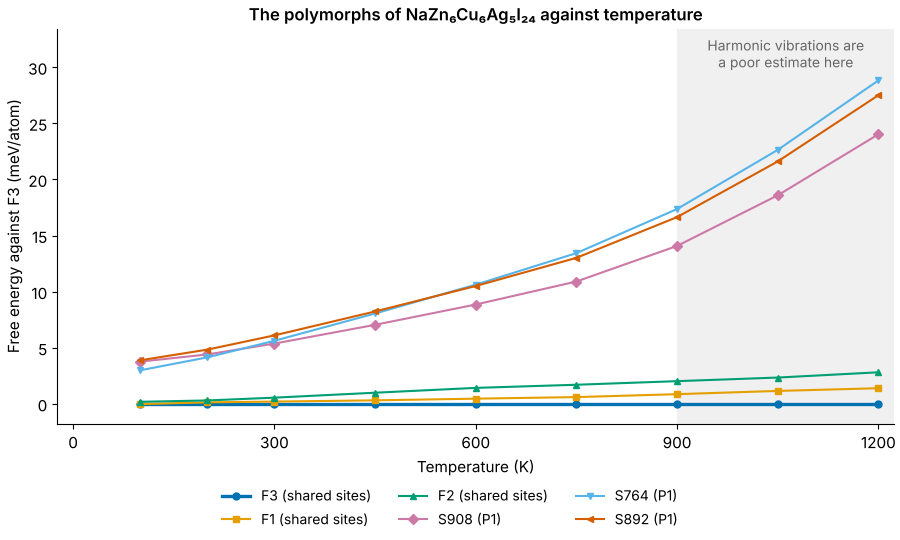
The free energies of the 6 polymorphs that come nearest to the lowest at some temperature up to 900 K, each with harmonic vibrations and any orderings of its own. The lowest is F1 at 100 K and F3 from 200 to 900 K. The next is F1 at 300 K, 0.2 meV/atom higher, and F1 at 900 K, 0.9 meV/atom higher.

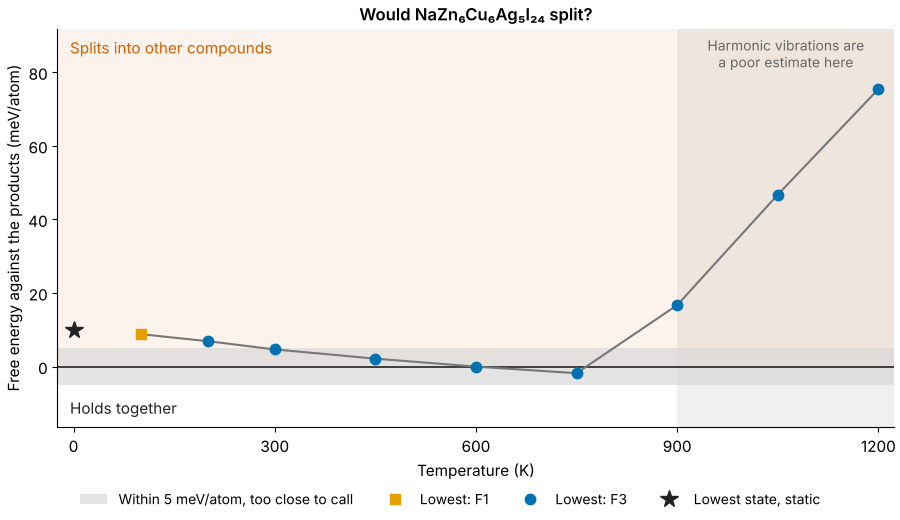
The free energy of the lowest polymorph against the lowest products at each temperature, in the learned potential with harmonic vibrations on both sides. It lies at +4.7 meV/atom at 300 K and +16.7 at 900 K. The products are CuI, NaI, ZnAg2I4 and ZnI2 at 300 K, and AgI, CuI, NaI and ZnI2 gas at 900 K. They form no solid solutions, and nothing is allowed to melt.
